# Infrared spectrum and reflectivity: PoPtO3, polymorph S1

The nominal charges in PoPtO3 are Po +2, Pt +4 and O -2.

## The lines

A vibration absorbs infrared light if it moves charge. Its dipole p is the sum over the atoms of the Born charge times the mass-weighted eigenvector over the root of the mass. The modes are from r²SCAN+rVV10 and the Born charges from r²SCAN, both in our DFT code. A line's strength, averaged over directions, is 974.88 |p|² in km/mol of cells, with p in e/√amu. For the strongest, at 382 cm⁻¹ (B2u), that is 974.88 × 4.54026 = 4426.2 km/mol, or 1106.6 for each of the cell's 4 formula units.

| cm⁻¹ | µm | Symmetry | Strength (km/mol per formula unit) | Share of all (%) | Share along x, y, z (%) | Kinetic energy and motion |
| --- | --- | --- | --- | --- | --- | --- |
| 70.7 | 141.3 | B2u (∥ b) | 213 | 5.2 | 0 100 0 | Pt 58%, Po 41% |
| 74.8 | 133.7 | B3u (∥ a) | 18.6 | 0.5 | 100 0 0 | Pt 85% |
| 80.6 | 124.0 | B1u (∥ c) | 5.15 | 0.1 | 0 0 100 | Po 61%, Pt 34% |
| 97.4 | 102.7 | B1u (∥ c) | 120 | 2.9 | 0 0 100 | Po 52%, Pt 46% |
| 118.1 | 84.7 | B2u (∥ b) | 52.3 | 1.3 | 0 100 0 | Pt 86% |
| 122.4 | 81.7 | B3u (∥ a) | 33.0 | 0.8 | 100 0 0 | Po 79%, Pt 20% |
| 156.4 | 63.9 | B2u (∥ b) | 52.7 | 1.3 | 0 100 0 | Pt 84% |
| 164.0 | 61.0 | B1u (∥ c) | 21.0 | 0.5 | 0 0 100 | Pt 82% |
| 181.5 | 55.1 | B3u (∥ a) | 35.1 | 0.9 | 100 0 0 | Pt 63%, Po 33% |
| 182.2 | 54.9 | B1u (∥ c) | 9.59 | 0.2 | 0 0 100 | Pt 59%, Po 23%, O 18% |
| 207.8 | 48.1 | B3u (∥ a) | 41.5 | 1.0 | 100 0 0 | Pt 60%, Po 28% |
| 217.4 | 46.0 | B2u (∥ b) | 8.00 | 0.2 | 0 100 0 | O 97% |
| 237.0 | 42.2 | B1u (∥ c) | 83.5 | 2.1 | 0 0 100 | O 90% |
| 258.7 | 38.6 | B3u (∥ a) | 48.1 | 1.2 | 100 0 0 | O 91% |
| 382.0 | 26.2 | B2u (∥ b) | 1107 | 27.2 | 0 100 0 | O 87% |
| 392.6 | 25.5 | B1u (∥ c) | 371 | 9.1 | 0 0 100 | O 93% |
| 476.4 | 21.0 | B3u (∥ a) | 10.9 | 0.3 | 100 0 0 | O 99% |
| 505.7 | 19.8 | B3u (∥ a) | 703 | 17.3 | 100 0 0 | O 86%; stretches Pt–O |
| 506.8 | 19.7 | B1u (∥ c) | 18.0 | 0.4 | 0 0 100 | O 94% |
| 528.9 | 18.9 | B1u (∥ c) | 97.6 | 2.4 | 0 0 100 | O 89%; stretches Pt–O |
| 532.6 | 18.8 | B3u (∥ a) | 8.43 | 0.2 | 100 0 0 | O 93%; stretches Pt–O |
| 579.5 | 17.3 | B2u (∥ b) | 483 | 11.9 | 0 100 0 | O 90%; stretches Pt–O |
| 609.0 | 16.4 | B2u (∥ b) | 0.0060 | 0.0 | 0 100 0 | O 95%; stretches Pt–O |
| 615.8 | 16.2 | B1u (∥ c) | 504 | 12.4 | 0 0 100 | O 94%; stretches Pt–O |
| 630.0 | 15.9 | B3u (∥ a) | 18.2 | 0.4 | 100 0 0 | O 97% |

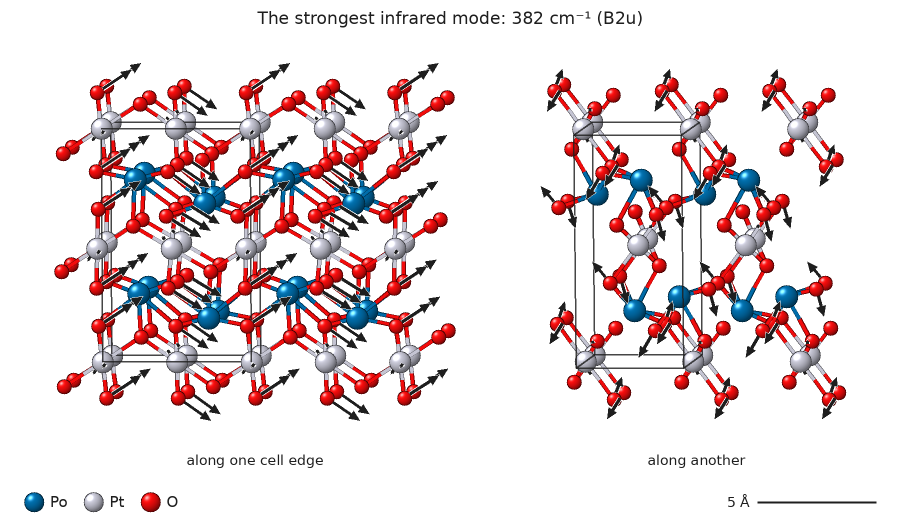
The strongest infrared mode of polymorph S1 of PoPtO3, at 382 cm⁻¹ (B2u). Its kinetic energy and motion: O 87%. The arrows give the atoms' displacements, much enlarged and seen along two edges of the cell. Those under 15% of the largest are left out.

## The spectrum

A line's oscillator tensor is S(αβ) = 4π(e²/4πε₀) p(α) p(β)/V, with e²/4πε₀ = 14.400 eV Å and V = 286.68 Å³, times 521.47² to put it in cm⁻². With ε∞, from the permittivity's run, in the last row:

| cm⁻¹ | S xx | yy | zz | yz | xz | xy |
| --- | --- | --- | --- | --- | --- | --- |
| 70.7 | 0 | 149744 | 0 | 0 | 0 | 0 |
| 74.8 | 13122 | 0 | 0 | 0 | 0 | 0 |
| 80.6 | 0 | 0 | 3624 | 0 | 0 | 0 |
| 97.4 | 0 | 0 | 84172 | 0 | 0 | 0 |
| 118.1 | 0 | 36853 | 0 | 0 | 0 | 0 |
| 122.4 | 23212 | 0 | 0 | 0 | 0 | 0 |
| 156.4 | 0 | 37134 | 0 | 0 | 0 | 0 |
| 164.0 | 0 | 0 | 14760 | 0 | 0 | 0 |
| 181.5 | 24732 | 0 | 0 | 0 | 0 | 0 |
| 182.2 | 0 | 0 | 6755 | 0 | 0 | 0 |
| 207.8 | 29228 | 0 | 0 | 0 | 0 | 0 |
| 217.4 | 0 | 5634 | 0 | 0 | 0 | 0 |
| 237.0 | 0 | 0 | 58782 | 0 | 0 | 0 |
| 258.7 | 33875 | 0 | 0 | 0 | 0 | 0 |
| 382.0 | 0 | 779295 | 0 | 0 | 0 | 0 |
| 392.6 | 0 | 0 | 261421 | 0 | 0 | 0 |
| 476.4 | 7703 | 0 | 0 | 0 | 0 | 0 |
| 505.7 | 495231 | 0 | 0 | 0 | 0 | 0 |
| 506.8 | 0 | 0 | 12699 | 0 | 0 | 0 |
| 528.9 | 0 | 0 | 68741 | 0 | 0 | 0 |
| 532.6 | 5939 | 0 | 0 | 0 | 0 | 0 |
| 579.5 | 0 | 340076 | 0 | 0 | 0 | 0 |
| 609.0 | 0 | 4 | 0 | 0 | 0 | 0 |
| 615.8 | 0 | 0 | 354653 | 0 | 0 | 0 |
| 630.0 | 12835 | 0 | 0 | 0 | 0 | 0 |
| ε∞ | 9.458 | 10.165 | 7.076 | 0.000 | 0.000 | 0.000 |

Each line is a damped oscillator, which adds S/(ω₀² − ω² − iγω) to ε∞. A harmonic calculation gives no γ, so for drawing and tabulating the curves it is set to 3 cm⁻¹ plus 2% of ω₀, which is a setting and not a result. The peaks' heights rest on that, and their areas don't. With the complex index N = √ε, the reflectivity at normal incidence is |(N − 1)/(N + 1)|² and the absorption coefficient is 4πω Im N, with ω in cm⁻¹. Where a line is strong enough for its longitudinal frequency to lie well above it compared with the damping, the real part of the permittivity along its polarisation is negative over much of the range between the two, so light of that polarisation is strongly reflected there (a reststrahlen band), with a peak reflectivity that depends on the assumed damping.

| cm⁻¹ | ε xx (real, imaginary) | ε yy (real, imaginary) | ε zz (real, imaginary) | Reflectivity along x, y, z (%) | Mean absorption (cm⁻¹) |
| --- | --- | --- | --- | --- | --- |
| 8 | 17.35, 0.02 | 51.12, 0.23 | 21.30, 0.04 | 37.5 56.9 41.5 | 0.799 |
| 16 | 17.46, 0.05 | 52.40, 0.50 | 21.51, 0.09 | 37.7 57.3 41.6 | 3.38 |
| 24 | 17.67, 0.08 | 54.76, 0.86 | 21.89, 0.15 | 37.9 58.1 42.0 | 8.38 |
| 32 | 18.00, 0.13 | 58.68, 1.40 | 22.47, 0.22 | 38.3 59.2 42.5 | 17.3 |
| 40 | 18.52, 0.19 | 65.17, 2.36 | 23.30, 0.32 | 38.8 60.8 43.1 | 33.8 |
| 48 | 19.34, 0.32 | 76.67, 4.44 | 24.51, 0.46 | 39.6 63.2 44.1 | 67.5 |
| 56 | 20.83, 0.62 | 100.64, 10.56 | 26.30, 0.69 | 41.0 67.1 45.4 | 155 |
| 64 | 24.22, 1.72 | 172.53, 46.85 | 29.11, 1.13 | 43.9 74.3 47.3 | 549 |
| 72 | 35.78, 15.59 | -178.13, 358.39 | 34.16, 2.30 | 53.2 90.0 50.2 | 5572 |
| 80 | 2.91, 6.27 | -77.06, 25.93 | 41.57, 12.62 | 28.2 93.2 54.6 | 3780 |
| 88 | 11.20, 1.35 | -28.49, 8.17 | 55.15, 12.26 | 29.4 90.6 58.7 | 2364 |
| 96 | 14.46, 0.85 | -8.01, 4.53 | 87.72, 133.56 | 34.1 73.7 75.7 | 3639 |
| 104 | 17.17, 1.04 | 5.66, 4.24 | -43.27, 21.56 | 37.4 23.1 87.9 | 3369 |
| 112 | 21.44, 2.46 | 22.80, 11.09 | -14.37, 5.00 | 41.8 45.7 85.2 | 2459 |
| 120 | 30.76, 19.87 | -21.94, 39.28 | -4.17, 2.22 | 52.8 74.3 69.0 | 4829 |
| 128 | 0.36, 6.84 | -5.13, 5.10 | 1.07, 1.32 | 34.8 60.1 6.9 | 2601 |
| 136 | 7.88, 1.57 | 4.69, 2.69 | 4.47, 0.99 | 23.1 17.6 13.5 | 632 |
| 144 | 10.88, 0.83 | 12.28, 3.33 | 7.18, 0.95 | 28.7 32.0 21.1 | 467 |
| 152 | 12.82, 0.69 | 24.21, 13.63 | 10.11, 1.44 | 31.8 47.7 27.5 | 1056 |
| 160 | 14.66, 0.83 | -11.12, 16.59 | 14.95, 6.03 | 34.4 66.6 36.9 | 3228 |
| 168 | 17.20, 1.53 | 0.01, 3.00 | 2.43, 6.04 | 37.5 24.0 28.0 | 1996 |
| 176 | 22.44, 5.99 | 4.94, 1.36 | 7.84, 2.51 | 43.4 15.4 23.9 | 1012 |
| 184 | 4.42, 13.41 | 7.73, 0.88 | 5.26, 4.93 | 42.6 22.4 24.3 | 2580 |
| 192 | 10.19, 2.95 | 9.71, 0.70 | 7.42, 1.14 | 28.6 26.5 21.8 | 625 |
| 200 | 16.05, 4.21 | 11.35, 0.66 | 9.43, 0.79 | 37.1 29.5 26.0 | 627 |
| 208 | 8.79, 20.07 | 13.02, 0.92 | 11.19, 0.86 | 49.0 32.1 29.2 | 2455 |
| 216 | 3.72, 3.53 | 13.96, 3.53 | 13.34, 1.30 | 18.6 34.3 32.6 | 1344 |
| 224 | 7.62, 1.32 | 12.26, 1.22 | 16.93, 2.84 | 22.4 31.0 37.5 | 709 |
| 232 | 9.82, 0.93 | 13.77, 0.60 | 24.13, 12.41 | 26.8 33.1 47.1 | 1415 |
| 240 | 11.74, 1.09 | 14.87, 0.49 | -6.66, 19.85 | 30.2 34.6 60.8 | 3959 |
| 248 | 14.41, 2.30 | 15.81, 0.47 | -0.68, 3.66 | 34.4 35.8 31.4 | 1918 |
| 256 | 16.94, 11.34 | 16.71, 0.48 | 3.39, 1.44 | 42.5 36.8 10.9 | 1880 |
| 264 | 2.22, 6.16 | 17.61, 0.50 | 5.48, 0.82 | 28.6 37.8 16.4 | 1887 |
| 272 | 5.79, 1.54 | 18.54, 0.55 | 6.81, 0.57 | 18.0 38.8 20.0 | 559 |
| 280 | 7.61, 0.71 | 19.53, 0.61 | 7.79, 0.46 | 22.0 39.8 22.4 | 328 |
| 288 | 8.64, 0.44 | 20.61, 0.69 | 8.59, 0.41 | 24.3 40.8 24.2 | 266 |
| 296 | 9.33, 0.32 | 21.82, 0.81 | 9.30, 0.39 | 25.7 41.9 25.6 | 250 |
| 304 | 9.84, 0.25 | 23.22, 0.96 | 9.97, 0.39 | 26.7 43.1 27.0 | 257 |
| 312 | 10.26, 0.22 | 24.88, 1.17 | 10.64, 0.42 | 27.5 44.4 28.2 | 281 |
| 320 | 10.62, 0.20 | 26.89, 1.47 | 11.35, 0.46 | 28.1 45.8 29.4 | 323 |
| 328 | 10.95, 0.19 | 29.42, 1.91 | 12.14, 0.54 | 28.7 47.5 30.7 | 388 |
| 336 | 11.25, 0.18 | 32.75, 2.60 | 13.06, 0.66 | 29.2 49.4 32.1 | 487 |
| 344 | 11.54, 0.19 | 37.34, 3.76 | 14.19, 0.86 | 29.7 51.8 33.7 | 645 |
| 352 | 11.82, 0.19 | 44.13, 5.92 | 15.66, 1.17 | 30.2 54.7 35.7 | 915 |
| 360 | 12.10, 0.20 | 55.13, 10.69 | 17.71, 1.75 | 30.6 58.6 38.1 | 1438 |
| 368 | 12.40, 0.21 | 75.19, 24.39 | 20.84, 2.95 | 31.1 64.0 41.3 | 2684 |
| 376 | 12.70, 0.23 | 106.76, 85.14 | 26.23, 6.05 | 31.6 72.4 46.1 | 7054 |
| 384 | 13.03, 0.25 | -52.55, 167.19 | 35.97, 17.72 | 32.1 83.7 53.8 | 19533 |
| 392 | 13.39, 0.28 | -67.58, 42.09 | 14.50, 60.85 | 32.6 88.5 67.3 | 22199 |
| 400 | 13.78, 0.32 | -40.16, 15.41 | -20.70, 21.37 | 33.1 89.7 75.7 | 19293 |
| 408 | 14.22, 0.37 | -25.62, 7.76 | -10.53, 6.85 | 33.7 89.6 74.1 | 14637 |
| 416 | 14.73, 0.43 | -17.14, 4.66 | -4.67, 3.24 | 34.4 88.8 64.9 | 11340 |
| 424 | 15.33, 0.52 | -11.63, 3.12 | -1.30, 1.90 | 35.2 87.0 40.0 | 8615 |
| 432 | 16.04, 0.63 | -7.77, 2.25 | 0.87, 1.28 | 36.1 83.9 7.4 | 6293 |
| 440 | 16.90, 0.80 | -4.89, 1.71 | 2.42, 0.95 | 37.1 78.0 6.4 | 4869 |
| 448 | 18.00, 1.03 | -2.65, 1.36 | 3.61, 0.76 | 38.3 66.1 10.2 | 3753 |
| 456 | 19.44, 1.41 | -0.84, 1.13 | 4.58, 0.66 | 39.8 38.6 13.5 | 2620 |
| 464 | 21.42, 2.09 | 0.68, 0.97 | 5.44, 0.60 | 41.7 6.1 16.1 | 1664 |
| 472 | 24.10, 3.63 | 1.98, 0.85 | 6.23, 0.60 | 44.1 4.7 18.4 | 1553 |
| 480 | 26.88, 5.58 | 3.14, 0.78 | 7.02, 0.65 | 46.4 8.5 20.6 | 1764 |
| 488 | 33.42, 9.41 | 4.20, 0.74 | 7.89, 0.80 | 50.7 12.2 22.7 | 2307 |
| 496 | 43.99, 23.87 | 5.19, 0.72 | 8.93, 1.24 | 57.6 15.5 25.2 | 4374 |
| 504 | 26.70, 70.55 | 6.15, 0.74 | 9.73, 2.61 | 68.5 18.3 27.5 | 11610 |
| 512 | -27.82, 38.46 | 7.13, 0.79 | 9.41, 2.83 | 77.1 20.9 27.2 | 14454 |
| 520 | -18.51, 13.07 | 8.16, 0.88 | 11.31, 4.26 | 78.3 23.4 31.3 | 11574 |
| 528 | -10.39, 6.50 | 9.31, 1.05 | 8.59, 9.96 | 74.6 25.8 36.4 | 11162 |
| 536 | -6.31, 4.00 | 10.67, 1.33 | 3.18, 5.10 | 69.5 28.4 24.1 | 9020 |
| 544 | -3.30, 2.36 | 12.38, 1.84 | 4.99, 2.17 | 60.8 31.4 17.0 | 6046 |
| 552 | -1.11, 1.58 | 14.73, 2.84 | 6.64, 1.41 | 39.2 35.0 20.1 | 4331 |
| 560 | 0.47, 1.14 | 18.26, 5.14 | 8.01, 1.23 | 9.6 39.6 23.2 | 3359 |
| 568 | 1.65, 0.87 | 23.52, 11.78 | 9.33, 1.31 | 3.9 46.5 26.0 | 4100 |
| 576 | 2.59, 0.70 | 21.04, 33.05 | 10.82, 1.61 | 6.3 57.1 28.8 | 8375 |
| 584 | 3.35, 0.58 | -12.35, 29.06 | 12.70, 2.28 | 9.0 68.0 32.0 | 12625 |
| 592 | 3.98, 0.50 | -11.54, 10.27 | 15.35, 3.71 | 11.3 70.9 36.1 | 10582 |
| 600 | 4.54, 0.46 | -6.56, 4.61 | 19.35, 7.33 | 13.2 68.1 41.6 | 9110 |
| 608 | 5.06, 0.46 | -3.35, 2.57 | 23.54, 18.68 | 14.9 59.7 50.0 | 9814 |
| 616 | 5.56, 0.58 | -1.27, 1.64 | 3.69, 37.67 | 16.5 41.5 62.0 | 14314 |
| 624 | 5.95, 1.06 | 0.19, 1.14 | -13.74, 17.51 | 18.0 13.6 69.9 | 13472 |
| 632 | 5.27, 1.43 | 1.27, 0.85 | -9.38, 6.92 | 16.5 3.3 71.1 | 10349 |
| 640 | 5.20, 0.68 | 2.10, 0.65 | -5.57, 3.48 | 15.5 4.4 68.5 | 7600 |
| 648 | 5.57, 0.37 | 2.77, 0.52 | -3.13, 2.07 | 16.5 6.6 62.0 | 5674 |
| 656 | 5.88, 0.25 | 3.32, 0.43 | -1.50, 1.37 | 17.3 8.7 49.1 | 4118 |
| 664 | 6.13, 0.20 | 3.78, 0.36 | -0.33, 0.98 | 18.0 10.4 26.5 | 2670 |
| 672 | 6.34, 0.16 | 4.18, 0.31 | 0.53, 0.73 | 18.6 11.8 5.8 | 1521 |
| 680 | 6.52, 0.14 | 4.53, 0.27 | 1.21, 0.57 | 19.1 13.0 1.8 | 980 |
| 688 | 6.67, 0.12 | 4.83, 0.24 | 1.75, 0.46 | 19.5 14.1 2.6 | 720 |
| 696 | 6.81, 0.11 | 5.10, 0.21 | 2.19, 0.38 | 19.9 14.9 4.1 | 567 |
| 704 | 6.94, 0.10 | 5.35, 0.19 | 2.56, 0.32 | 20.2 15.7 5.5 | 466 |
| 712 | 7.05, 0.09 | 5.57, 0.17 | 2.87, 0.27 | 20.5 16.4 6.8 | 394 |
| 720 | 7.16, 0.08 | 5.77, 0.15 | 3.15, 0.23 | 20.8 17.0 7.9 | 340 |
| 728 | 7.26, 0.08 | 5.95, 0.14 | 3.39, 0.20 | 21.0 17.5 8.8 | 298 |
| 736 | 7.35, 0.07 | 6.12, 0.13 | 3.60, 0.18 | 21.2 18.0 9.6 | 265 |
| 744 | 7.43, 0.06 | 6.27, 0.12 | 3.78, 0.16 | 21.5 18.4 10.3 | 237 |
| 752 | 7.51, 0.06 | 6.42, 0.11 | 3.95, 0.14 | 21.6 18.8 10.9 | 215 |
| 760 | 7.58, 0.06 | 6.55, 0.10 | 4.10, 0.13 | 21.8 19.2 11.5 | 196 |
| 768 | 7.64, 0.05 | 6.68, 0.09 | 4.24, 0.12 | 22.0 19.5 12.0 | 180 |
| 776 | 7.71, 0.05 | 6.80, 0.09 | 4.36, 0.11 | 22.1 19.8 12.4 | 166 |

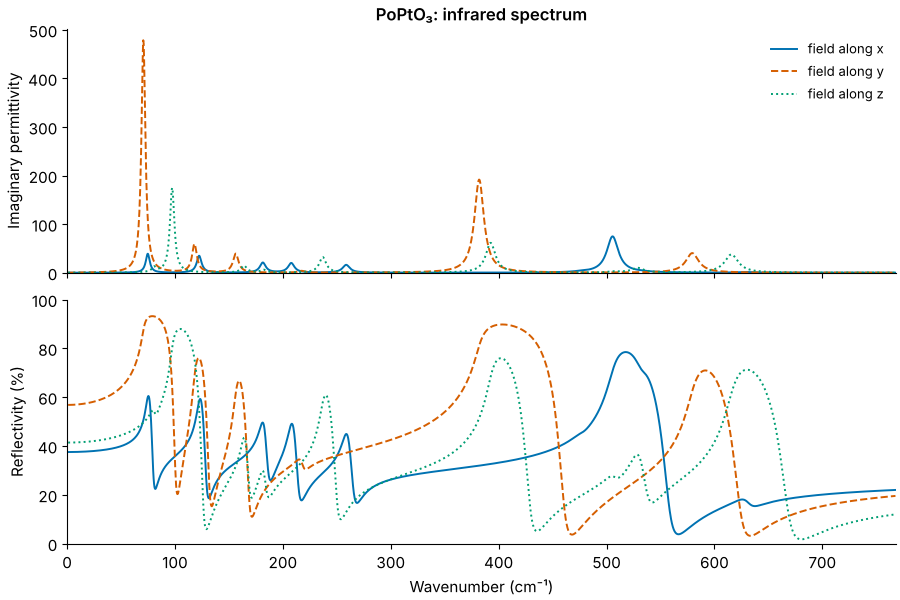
The imaginary permittivity (top) and the reflectivity at normal incidence (bottom) of polymorph S1 of PoPtO3, for light polarised along each Cartesian axis. Each line has an assumed width of 3 cm⁻¹ plus 2% of its frequency.

Without damping, the widest bands of negative permittivity are 506–532 cm⁻¹ along x; 382–460 cm⁻¹ along y; 616–668 cm⁻¹ along z. Any weak mode's break ends a band here, so a whole reflection band can be much wider.

## Error bars

The whole strength is 4061 ± 154 km/mol per formula unit. Worked out again, it changes by 153.8 with the Born charges raised by the program's estimate of their error. With the field's response in HSE06 instead it is 4186 km/mol per formula unit, which the error bar leaves out.

The error bars are numerical, and rounded up. They leave out the functional's own error, which is usually the larger, and all effects of temperature.

## Limits

Widths are assumed. Overtones, combinations, free carriers and the shifts that a powder's grains cause are left out.
